# Isotope shifts of the vibrations: SmMgScInF11, polymorph F1

The nominal charges in SmMgScInF11 are Sm +3, Mg +2, Sc +3, In +3 and F -1.

The state of this polymorph that was run is F1-1.

The modes are from r²SCAN+rVV10, in our DFT code. The log of the vibrations tells of the 4f electrons.

Changing an isotope changes the masses and leaves the force constants alone, so the shifts show which atoms each line belongs to. The dynamical matrix was built again from the force constants that were calculated for the vibrations at Γ, with each of the elements below in turn given another mass, and modes were paired by the overlap of their eigenvectors. A star marks a pair whose squared overlap is under 0.7, where the new mass mixes neighbouring modes and the shift means little. The masses are physical constants.

| Element | Usual mass (amu) | Substituted mass (amu) |
| --- | --- | --- |
| Mg | 24.305 | 25.983 |

| cm⁻¹ | Symmetry | Mg's share (%), and shift with ²⁶Mg (cm⁻¹) |
| --- | --- | --- |
| 24.3 | Bg | 0, 0.00 |
| 58.5 | Au | 2, -0.04 |
| 60.0 | Bu | 4, -0.08 |
| 66.6 | Ag | 2, -0.04 |
| 67.7 | Bg | 0, -0.01 |
| 75.0 | Bg | 3, -0.08 |
| 76.4 | Ag | 0, -0.01 |
| 76.9 | Au | 4, -0.10 |
| 80.8 | Au | 2, -0.05 |
| 85.0 | Bg | 1, -0.03 |
| 86.9 | Bu | 8, -0.24 |
| 89.3 | Au | 7, -0.22 |
| 89.5 | Ag | 1, -0.03 |
| 99.9 | Bg | 1, -0.03 |
| 102.0 | Bu | 2, -0.07 |
| 105.7 | Bu | 1, -0.04 |
| 110.6 | Ag | 0, -0.01 |
| 110.7 | Bu | 1, -0.06 |
| 111.2 | Bg | 2, -0.09 |
| 113.6 | Ag | 0, -0.01 |
| 115.0 | Au | 2, -0.09 |
| 117.7 | Au | 3, -0.13 |
| 122.1 | Bu | 2, -0.09 |
| 124.5 | Bg | 2, -0.08 |
| 125.9 | Ag | 3, -0.12 |
| 127.8 | Ag | 1, -0.03 |
| 127.9 | Bg | 1, -0.04 |
| 128.3 | Au | 2, -0.10 |
| 129.9 | Bg | 1, -0.03 |
| 132.8 | Bu | 1, -0.06 |
| 135.4 | Bu | 8, -0.36 |
| 137.9 | Au | 3, -0.13 |
| 139.8 | Ag | 2, -0.12 |
| 141.5 | Ag | 1, -0.04 |
| 145.8 | Bg | 1, -0.04 |
| 147.4 | Bu | 3, -0.14 |
| 147.9 | Au | 1, -0.04 |
| 149.7 | Bg | 0, 0.00 |
| 150.5 | Ag | 0, -0.01 |
| 152.6 | Ag | 0, -0.01 |
| 152.8 | Bu | 2, -0.13 |
| 153.7 | Bg | 1, -0.05 |
| 153.9 | Au | 2, -0.13 |
| 155.8 | Bu | 1, -0.07 |
| 160.7 | Bg | 0, -0.01 |
| 160.7 | Au | 2, -0.09 |
| 167.7 | Bu | 7, -0.44 |
| 167.7 | Ag | 0, 0.00 |
| 167.8 | Au | 2, -0.10 |
| 169.9 | Bu | 2, -0.09 |
| 175.5 | Bu | 6, -0.40 |
| 176.0 | Au | 1, -0.09 |
| 176.9 | Au | 5, -0.31 |
| 178.4 | Bg | 6, -0.36 |
| 180.4 | Ag | 1, -0.04 |
| 182.1 | Au | 18, -1.32 |
| 182.9 | Ag | 1, -0.05 |
| 186.8 | Bg | 0, -0.03 |
| 187.7 | Au | 15, -0.83 |
| 188.1 | Bg | 1, -0.09 |
| 188.9 | Ag | 0, 0.00 |
| 190.0 | Bu | 16, -1.16 |
| 192.1 | Ag | 0, 0.00 |
| 194.4 | Au | 7, -0.40 |
| 195.0 | Bg | 2, -0.12 |
| 198.9 | Bu | 3, -0.19 |
| 199.4 | Ag | 10, -0.74 |
| 199.8 | Bg | 0, -0.03 |
| 202.8 | Au | 5, -0.35 |
| 205.6 | Bu | 32, -2.10 |
| 206.4 | Ag | 1, -0.06 |
| 211.2 | Bu | 1, -0.04 |
| 213.7 | Ag | 3, -0.21 |
| 221.0 | Bg | 1, -0.11 |
| 221.2 | Au | 25, -1.85 |
| 227.0 | Au | 23, -1.60 |
| 227.4 | Bg | 5, -0.39 |
| 228.2 | Bu | 3, -0.26 |
| 230.0 | Ag | 18, -1.38 |
| 230.3 | Bg | 3, -0.22 |
| 237.9 | Bu | 9, -0.66 |
| 238.8 | Au | 15, -1.30 |
| 239.9 | Ag | 2, -0.17 |
| 245.5 | Au | 7, -0.52 |
| 249.7 | Bu | 6, -0.52 |
| 251.6 | Ag | 0, 0.00 |
| 255.0 | Bg | 4, -0.35 |
| 259.5 | Bu | 12, -1.07 |
| 261.1 | Bu | 1, -0.09 |
| 264.6 | Bg | 1, -0.09 |
| 264.9 | Ag | 0, -0.02 |
| 273.3 | Au | 2, -0.18 |
| 274.8 | Bg | 3, -0.34 |
| 279.6 | Au | 18, -1.79 |
| 280.8 | Bu | 13, -1.46 |
| 282.1 | Ag | 0, -0.03 |
| 283.1 | Bg | 13, -1.18 |
| 283.2 | Bu | 18, -1.69 |
| 286.5 | Bu | 8, -0.63 |
| 288.8 | Ag | 0, 0.00 |
| 292.3 | Bg | 1, -0.11 |
| 302.4 | Bu | 3, -0.34 |
| 303.2 | Au | 1, -0.14 |
| 304.9 | Bg | 0, -0.03 |
| 305.5 | Au | 4, -0.43 |
| 307.7 | Bg | 4, -0.47 |
| 315.9 | Bu | 7, -0.84 |
| 317.5 | Ag | 0, -0.05 |
| 319.1 | Au | 20, -2.09 |
| 328.3 | Au | 3, -0.28 |
| 329.7 | Bu | 24, -2.69 |
| 331.9 | Ag | 0, -0.04 |
| 335.8 | Bg | 0, -0.04 |
| 335.9 | Ag | 1, -0.15 |
| 336.1 | Au | 3, -0.38 |
| 350.9 | Ag | 0, -0.05 |
| 352.9 | Bu | 51, -6.61 |
| 359.8 | Au | 17, -2.24 |
| 362.0 | Bg | 7, -1.05 |
| 362.5 | Bu | 27, -2.58 |
| 367.3 | Ag | 0, -0.01 |
| 369.5 | Bu | 14, -1.84 |
| 369.7 | Au | 11, -1.84 |
| 374.5 | Au | 18, -2.58 |
| 376.2 | Bg | 2, -0.41 |
| 380.0 | Ag | 7, -1.00 |
| 380.7 | Au | 19, -1.84 |
| 385.4 | Bg | 37, -4.66 |
| 386.8 | Ag | 0, 0.00 |
| 390.6 | Au | 23, -3.24 |
| 395.7 | Bu | 26, -4.19 |
| 396.5 | Bg | 1, -0.14 |
| 397.9 | Au | 41, -4.48 |
| 399.5 | Ag | 0, -0.05 |
| 401.3 | Bu | 20, -1.81 |
| 404.1 | Bg | 7, -0.72 |
| 410.8 | Bu | 16, -2.18 |
| 411.3 | Au | 15, -1.99 |
| 414.9 | Bg | 7, -0.76 |
| 416.8 | Ag | 31, -4.28 |
| 417.5 | Bu | 11, -1.52 |
| 434.3 | Bg | 0, -0.03 |
| 435.8 | Au | 2, -0.31 |
| 437.3 | Ag | 8, -0.99 |
| 437.7 | Bu | 6, -1.03 |
| 440.3 | Ag | 1, -0.07 |
| 445.5 | Au | 11, -1.39 |
| 448.1 | Bu | 26, -3.56 |
| 454.2 | Ag | 0, 0.00 |
| 458.4 | Bg | 19, -4.66* |
| 459.4 | Bg | 13, -0.45* |
| 467.0 | Bu | 3, -0.42 |
| 471.2 | Au | 13, -1.82 |
| 472.4 | Ag | 0, 0.00 |
| 482.7 | Bu | 21, -3.13 |
| 484.0 | Ag | 3, -0.39 |
| 492.1 | Au | 3, -0.40 |
| 492.5 | Bg | 14, -2.15 |
| 508.2 | Bg | 5, -0.62 |
| 513.1 | Bu | 18, -2.92 |
| 519.1 | Au | 2, -0.39 |
| 531.6 | Bg | 1, -0.14 |
| 535.8 | Bu | 5, -0.83 |
| 535.9 | Au | 1, -0.24 |
| 547.6 | Ag | 0, 0.00 |
| 550.8 | Au | 4, -0.65 |
| 563.9 | Ag | 0, 0.00 |
| 570.3 | Bu | 6, -1.03 |
| 572.9 | Ag | 0, 0.00 |
| 575.1 | Bg | 3, -0.55 |
| 581.3 | Au | 13, -2.38 |
| 581.9 | Bu | 13, -2.29 |
| 584.5 | Bg | 0, -0.09 |
| 590.8 | Ag | 0, 0.00 |
| 602.3 | Au | 0, -0.08 |
| 609.3 | Bg | 25, -4.80 |
| 619.1 | Bu | 23, -4.44 |

For a small change of mass, or a mode that the element dominates, and unless the mode mixes with a near one of its own symmetry, a shift is close to ω[√(1 − s(1 − m/m′)) − 1], where m and m′ are the two masses and s is the element's share of the kinetic energy. That is exact for a diatomic molecule, and for any mode to first order in the change of mass. For the mode at 353 cm⁻¹ (Bu) with ²⁶Mg that is 352.9 × [√(1 − 0.510 × 0.0646) − 1] = -5.86 cm⁻¹, against -6.61 from the whole matrix. The shifts are harmonic, and leave out the change of volume and the disorder of a mixture of isotopes.

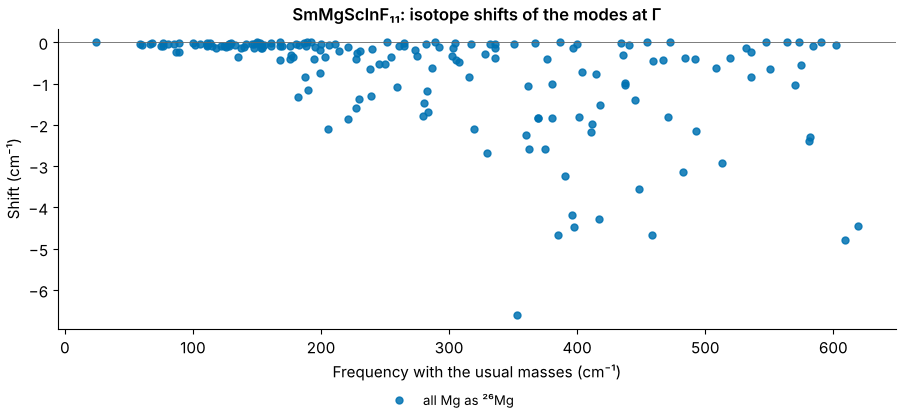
How far each real mode at Γ of polymorph F1 of SmMgScInF11 moves when all atoms of one element are given another isotope's mass.
